# Compression and biaxial strain: SrNb5Pt3, polymorph F1

SrNb5Pt3 is treated as an alloy, with no charges.

## Compression and biaxial strain of SrNb5Pt3, polymorph F1

The elastic constants hold for small strains. These calculations go further, to see how the crystal stiffens under pressure, which of its bonds give way, and what it would cost to hold it to a substrate.

The values are for this polymorph's structure F1-1.

### The set-up

The settings and the unstrained structure are those of the elastic constants: VASP with plane waves up to 600 eV and r²SCAN+rVV10, in a cell of 36 atoms with a 7×6×3 k-mesh. In this calculation the cell at rest has no gap, so every cell's levels are filled by linear tetrahedra, whether or not its distortion opens one. There is no spin polarisation or spin–orbit coupling. Normal stresses first have the finite basis's offset taken off, which the strained cells put at 0.778 GPa, with tension positive, times the unstrained volume over the cell's own. The unstrained cell keeps a stress of -0.021 -0.013 -0.005 0.000 0.000 -0.001 GPa, with tension positive and in the order xx, yy, zz, yz, xz, xy. All pressures, stresses and energies here are counted from the unstrained cell's. A relaxation starts from a guess in the open learned potential PET-OMat, as far as that stays near the start, and DFT takes it to forces under 10 meV/Å, or 20 after eight points. One that doesn't get there may end by repeating its best geometry. For each point the listings have VASP's last cycle, its energy in eV and its stress, and then the largest force. The stress is in kbar, in the order xx, yy, zz, xy, yz, zx, and is positive in compression, so a tenth of the mean of the first three is a pressure in GPa. The unstrained cell's last point was:

```
DAV:  14    -0.122524755726E+04   -0.44820E-08   -0.10901E-08 21120   0.263E-04
   1 F= -.12252476E+04 E0= -.12252476E+04  d E =0.000000E+00
  in kB      -7.57123    -7.65405    -7.72718     0.00646    -0.00272    -0.00340
```

### Under pressure

At each pressure the cell and the atoms relax to the least enthalpy, E + PV. The cell keeps its atoms and whatever symmetry it has, so a transition that needs a larger or less symmetric one would not show. Space groups are those found within 0.01 Å.

At a target of 1.00 GPa the points were:

```
point 1
DAV:  73    -0.122523243549E+04   -0.36362E-06   -0.83747E-06 37030   0.893E-03
   1 F= -.12252324E+04 E0= -.12252324E+04  d E =0.000000E+00
  in kB       2.63343     2.09882     2.17239     0.00831    -0.00435     0.00043
  largest force 11.5 meV/Å
point 2
DAV:  11    -0.122523320782E+04    0.17229E-05   -0.26857E-06 24790   0.826E-03
   1 F= -.12252332E+04 E0= -.12252332E+04  d E =0.000000E+00
  in kB       2.40090     2.34406     2.35750     0.00155    -0.00208    -0.00224
  largest force 7.0 meV/Å
```

The last point's cell, positions and forces are:

```
  volume of cell :      666.76
      direct lattice vectors                 reciprocal lattice vectors
     6.405153408 -0.000682375 -0.000176360     0.156123846  0.000016522 -0.016036312
    -0.000684212  6.676929209  0.000217728     0.000015514  0.149769972 -0.016039906
     1.601218947  1.669541821 15.590619431     0.000001766 -0.000002091  0.064141176

 POSITION                                       TOTAL-FORCE (eV/Angst)
 -----------------------------------------------------------------------------------
      6.38355      3.33507     13.88314         0.000119     -0.000077     -0.000252
      3.21194      3.33850     13.88119        -0.000100     -0.000165      0.000153
      6.39964      6.67572     13.88585        -0.000076      0.000074     -0.000512
      3.19528      6.67079     13.88224         0.000031      0.000053     -0.000012
      1.63815      1.66751      8.45003        -0.000182      0.000737      0.003251
      6.39732      3.32433     10.09556         0.000425      0.002117      0.001823
      1.61787      1.66860      2.09126        -0.006526     -0.000881     -0.002341
      6.39853      3.34108      3.67421        -0.000665      0.002540     -0.001045
      1.66741      1.66630      5.14010        -0.001676     -0.000046      0.000257
      4.75389      1.66841      8.45049         0.000184      0.000075      0.003083
      3.19650      3.35373     10.17007         0.000328      0.000913      0.000029
      4.77505      1.66682      2.08901         0.005834     -0.000284     -0.001849
      4.72249      1.66659      5.13949         0.001465     -0.000035      0.000614
      3.19612      3.33227      6.85658         0.000285      0.005230     -0.000971
      1.57726      5.00321      8.37439         0.000289      0.000070      0.001381
      6.39885      6.68507     10.08406         0.000620     -0.002146      0.002107
      1.54783      5.00434      1.96583         0.000069      0.000203      0.001213
      6.39685      6.66857      3.67465        -0.000375     -0.002869     -0.001217
      1.50788      5.00513      5.29789         0.001568      0.000067      0.000701
      4.81345      5.00454      8.37549         0.000100      0.000265      0.000988
      3.19540      6.65708     10.15978        -0.000206     -0.000586      0.001028
      4.84375      5.00596      1.96513        -0.000522     -0.000689      0.001577
      4.88298      5.00557      5.29792        -0.002160      0.000129      0.000680
      3.19477      6.67793      6.85609         0.000411     -0.004877     -0.000809
      1.58749      1.66114     11.53010         0.000374      0.000280      0.002417
      6.39589      3.23732      0.59466        -0.000072      0.003192     -0.005520
      6.39804      3.13206      6.86422        -0.000129      0.003603     -0.000653
      4.80552      1.65646     11.53302        -0.000060      0.000423      0.001520
      3.19592      3.34843      0.63205         0.000039      0.000240     -0.002296
      3.19693      3.57421      3.68785         0.000028      0.000467     -0.000890
      1.54889      5.01053     11.51503         0.001045      0.000121      0.002867
      6.40515      0.09628      0.59664        -0.000215     -0.003500     -0.005347
      6.39745      6.87828      6.86477        -0.000028     -0.003481     -0.000344
      4.84173      5.01534     11.51869        -0.000735     -0.000262      0.002018
      3.19296      6.66293      0.63327         0.000248     -0.000264     -0.002380
      3.19408      6.43602      3.68721         0.000262     -0.000637     -0.001269
 -----------------------------------------------------------------------------------
    total drift:                                0.002715      0.000792     -0.003437
```

At a target of 3.00 GPa the points were:

```
point 1
DAV:  36    -0.122512365094E+04    0.13534E-05   -0.11131E-05 39610   0.875E-03
   1 F= -.12251237E+04 E0= -.12251237E+04  d E =0.000000E+00
  in kB      23.01697    21.66470    22.16879     0.00208    -0.00785     0.02024
  largest force 27.7 meV/Å
point 2
DAV:  13    -0.122513031785E+04   -0.56064E-06   -0.33546E-06 26570   0.997E-03
   1 F= -.12251303E+04 E0= -.12251303E+04  d E =0.000000E+00
  in kB      22.08859    22.28150    22.17314    -0.00016    -0.00196    -0.00225
  largest force 16.4 meV/Å
point 3
DAV:   9    -0.122513015248E+04   -0.29855E-06   -0.47985E-06 31600   0.754E-03
   1 F= -.12251302E+04 E0= -.12251302E+04  d E =0.000000E+00
  in kB      22.17859    22.15908    22.03272     0.00685    -0.00470    -0.00457
  largest force 9.0 meV/Å
```

The last point's cell, positions and forces are:

```
  volume of cell :      658.49
      direct lattice vectors                 reciprocal lattice vectors
     6.376076625 -0.000741208 -0.000057295     0.156836116  0.000017999 -0.016098815
    -0.000745614  6.648751816  0.000169792     0.000017340  0.150404583 -0.016098439
     1.594223005  1.662370749 15.532923443     0.000000578 -0.000001644  0.064379498

 POSITION                                       TOTAL-FORCE (eV/Angst)
 -----------------------------------------------------------------------------------
      6.35409      3.32071     13.82977        -0.000026     -0.000234      0.001539
      3.19793      3.32455     13.82663         0.000095      0.000013      0.001703
      6.37131      6.64752     13.83514         0.000486      0.000129      0.001937
      3.18034      6.64219     13.83031        -0.000534     -0.000091      0.002113
      1.63191      1.66063      8.42481        -0.000393      0.000832      0.000151
      6.36817      3.31073     10.06480         0.000280      0.001141      0.002464
      1.61142      1.66143      2.07927        -0.001136     -0.000260      0.000436
      6.36968      3.32752      3.65544        -0.001085     -0.000806     -0.004189
      1.65928      1.65929      5.11851        -0.001976     -0.000091      0.000861
      4.73122      1.66141      8.42526         0.000118      0.000060      0.000017
      3.18202      3.34003     10.13989         0.000125     -0.000134      0.001824
      4.75298      1.65983      2.07685         0.000637     -0.000245      0.000748
      4.70204      1.65954      5.11772         0.002203      0.000112      0.001078
      3.18168      3.31814      6.83350         0.000749     -0.001115     -0.001705
      1.57088      4.98189      8.34824        -0.001864     -0.000529      0.001300
      6.36974      6.65620     10.05124         0.000417     -0.001008      0.001384
      1.54055      4.98341      1.95179        -0.001845      0.000004      0.000843
      6.36792      6.63981      3.65583        -0.000553      0.000746     -0.004247
      1.50102      4.98391      5.27903        -0.000874     -0.000097     -0.001510
      4.79090      4.98308      8.34935         0.001868     -0.000257      0.000655
      3.18079      6.62828     10.12776        -0.000408      0.000375      0.001863
      4.82208      4.98481      1.95099         0.001838      0.000367      0.000744
      4.86116      4.98430      5.27896         0.000764      0.000080     -0.001629
      3.18027      6.64963      6.83290         0.000756      0.001423     -0.002015
      1.57939      1.65285     11.50412         0.000429      0.000209      0.004020
      6.36734      3.22411      0.57401        -0.000841      0.007849     -0.003309
      6.36912      3.12054      6.84256        -0.000684     -0.001777     -0.003285
      4.78471      1.64766     11.50694        -0.000559      0.001752      0.002963
      3.18145      3.33234      0.61092         0.000662     -0.000101      0.001617
      3.18244      3.55792      3.66991         0.001396     -0.000790     -0.005497
      1.54206      4.99048     11.49032         0.002681      0.000430      0.003957
      6.37632      0.09525      0.57566        -0.001801     -0.008364     -0.002898
      6.36847      6.84715      6.84301        -0.000933      0.001378     -0.003364
      4.81953      4.99554     11.49368        -0.002783     -0.001567      0.003507
      3.17839      6.63686      0.61179         0.001000      0.000146      0.001950
      3.17972      6.40984      3.66949         0.001790      0.000420     -0.006028
 -----------------------------------------------------------------------------------
    total drift:                                0.003200      0.001186     -0.006141
```

At a target of 5.00 GPa the points were:

```
point 1
DAV:  49    -0.122492039407E+04    0.79724E-06   -0.89463E-07 23630   0.369E-03
   1 F= -.12249204E+04 E0= -.12249204E+04  d E =0.000000E+00
  in kB      43.35828    41.19911    42.05051    -0.00903    -0.00989     0.03414
  largest force 49.9 meV/Å
point 2
DAV:  13    -0.122493759131E+04    0.66542E-06   -0.10899E-05 39720   0.135E-02
   1 F= -.12249376E+04 E0= -.12249376E+04  d E =0.000000E+00
  in kB      41.83493    42.19089    42.19770     0.00054    -0.00395     0.00667
  largest force 16.4 meV/Å
point 3
DAV:   9    -0.122493612382E+04   -0.17459E-05   -0.14781E-05 43220   0.141E-02
   1 F= -.12249361E+04 E0= -.12249361E+04  d E =0.000000E+00
  in kB      42.14265    42.07907    41.93963     0.00228    -0.00392    -0.00157
  largest force 4.0 meV/Å
```

The last point's cell, positions and forces are:

```
  volume of cell :      650.70
      direct lattice vectors                 reciprocal lattice vectors
     6.348391051 -0.000796819  0.000033661     0.157520315  0.000019419 -0.016158157
    -0.000803598  6.622228770  0.000124797     0.000019039  0.151006869 -0.016154507
     1.587507733  1.655620985 15.478056504    -0.000000343 -0.000001218  0.064607760

 POSITION                                       TOTAL-FORCE (eV/Angst)
 -----------------------------------------------------------------------------------
      6.32602      3.30732     13.77960        -0.000522     -0.000185      0.000316
      3.18468      3.31136     13.77553         0.000694      0.000108      0.000459
      6.34434      6.62112     13.78743         0.000943      0.000111      0.001009
      3.16586      6.61510     13.78179        -0.000894     -0.000126      0.001013
      1.62595      1.65418      8.40056         0.000563      0.000624     -0.000443
      6.34026      3.29778     10.03515        -0.000045      0.000721      0.000380
      1.60570      1.65461      2.06811         0.003534     -0.000016     -0.000289
      6.34213      3.31474      3.63749        -0.000582     -0.000766     -0.000416
      1.65142      1.65268      5.09799        -0.000740     -0.000089      0.001615
      4.70967      1.65472      8.40096        -0.000615     -0.000699     -0.000473
      3.16825      3.32721     10.11066         0.000399     -0.000013      0.000342
      4.73143      1.65318      2.06564        -0.003850     -0.000474     -0.000722
      4.68247      1.65289      5.09720         0.000834      0.000251      0.001686
      3.16794      3.30455      6.81122         0.000168     -0.000539     -0.001284
      1.56470      4.96184      8.32268        -0.000963     -0.000286      0.001239
      6.34210      6.62910     10.02031         0.000573     -0.000610     -0.001257
      1.53350      4.96363      1.93860        -0.001144     -0.000345     -0.000564
      6.34035      6.61280      3.63784         0.000343      0.000666     -0.000423
      1.49430      4.96394      5.26081        -0.000724     -0.000245     -0.000079
      4.76952      4.96291      8.32386         0.001118      0.000226      0.000898
      3.16687      6.60113     10.09737        -0.000772      0.000077     -0.000283
      4.80169      4.96494      1.93777         0.001020      0.000642     -0.000967
      4.84047      4.96431      5.26065         0.000526      0.000105     -0.000169
      3.16649      6.62329      6.81050         0.000125      0.000853     -0.001235
      1.57202      1.64557     11.47926        -0.000513     -0.000629      0.000268
      6.34011      3.21099      0.55551         0.000091      0.001793     -0.001253
      6.34156      3.10939      6.82125         0.000124     -0.001912     -0.001860
      4.76446      1.63953     11.48185         0.000393      0.000507      0.000323
      3.16770      3.31744      0.59159        -0.000007     -0.002187     -0.000170
      3.16859      3.54268      3.65220        -0.000025     -0.000175      0.001602
      1.53565      4.97110     11.46643         0.000415      0.001070      0.000693
      6.34865      0.09491      0.55686        -0.000322     -0.002112     -0.000857
      6.34091      6.81835      6.82158        -0.000137      0.001758     -0.001420
      4.79842      4.97684     11.46957        -0.000444     -0.000448      0.000763
      3.16455      6.61188      0.59195         0.000144      0.002194      0.000279
      3.16607      6.38527      3.65188         0.000293      0.000149      0.001279
 -----------------------------------------------------------------------------------
    total drift:                                0.000320      0.001492      0.001794
```

Together, the points are:

| pressure (GPa) | volume (Å³/atom) | energy (meV/atom) | a, b, c (Å) | space group | Nb–Nb (Å) | Nb–Pt (Å) | Pt–Pt (Å) | Pt–Sr (Å) | Sr–Sr (Å) |
| --- | --- | --- | --- | --- | --- | --- | --- | --- | --- |
| 0.000 | 18.643 | 0.00 | 6.4197, 6.6919, 15.7938 | P1 | 2.9277 | 2.8627 | 3.1221 | 3.2366 | 3.2779 |
| 1.007 | 18.521 | 0.40 | 6.4052, 6.6769, 15.7613 | P1 | 2.9219 | 2.8587 | 3.1164 | 3.2233 | 3.2705 |
| 2.992 | 18.291 | 3.26 | 6.3761, 6.6488, 15.7028 | P1 | 2.9108 | 2.8512 | 3.1059 | 3.1994 | 3.2562 |
| 4.995 | 18.075 | 8.65 | 6.3484, 6.6222, 15.6471 | P1 | 2.9003 | 2.8440 | 3.0957 | 3.1767 | 3.2427 |

By 4.99 GPa the crystal's lengths have changed by -1.03% on average, and its mean bond lengths by -0.94% for Nb–Nb, -0.65% for Nb–Pt, -0.85% for Pt–Pt, -1.85% for Pt–Sr and -1.08% for Sr–Sr. The columns of bonds follow the same pairs of atoms at every pressure, those that at rest are within 1.2 times an atom's nearest distance and under 1 Å longer than the sum of the covalent radii.

The Birch–Murnaghan equation of third order is P = (3K/2)(x⁷ − x⁵)[1 + (3/4)(K′ − 4)(x² − 1)], with x = (V₀/V)^(1/3). With V₀ held at 18.643 Å³/atom, a fit to 4 points gives K = 150.5 ± 0.4 GPa and K′ = 4.50 ± 0.20, where the error bars are the standard errors of the fit. It returns the pressures 0.000 1.004 2.994 4.994 GPa, and misses none by more than 0.003. A single crystal under pressure has the same stress everywhere, so K should equal Reuss's bound from the elastic tensor, which is 149.7 GPa.

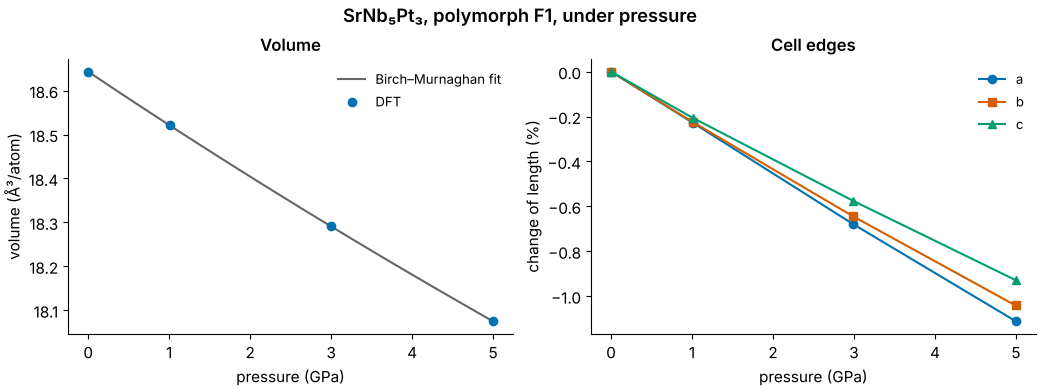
The volume of polymorph F1 against pressure (left), and the change in its cell's edges (right). That is the conventional P1 cell of these runs, whose a, b and c at rest are 6.42, 6.69 and 15.79 Å. At 4.99 GPa the volume is 3.0% smaller than at rest.

### As a strained film

The (0 0 1) planes are the lattice's most widely spaced, with the normal (0.00, 0.00, 1.00), and are the one orientation tried for a film. That plane is stretched or squeezed equally in all directions, as a substrate would hold it, with a positive misfit for a stretch, while the atoms, the thickness and the tilt of the cell's third axis relax. The cell is bulk crystal, with no surface or interface.

At a misfit of -2.0% the points were:

```
point 1
DAV:  80    -0.122484781115E+04   -0.16641E-05   -0.24070E-06 24860   0.708E-03
   1 F= -.12248478E+04 E0= -.12248478E+04  d E =0.000000E+00
  in kB      33.89645    35.08707   -13.48824    -0.05198    -0.00960     0.00633
  largest force 121.6 meV/Å
point 2
DAV:  18    -0.122485490974E+04    0.59349E-06   -0.59811E-07 22530   0.354E-03
   1 F= -.12248549E+04 E0= -.12248549E+04  d E =0.000000E+00
  in kB      37.90763    39.48317    -7.22726    -0.05450     0.01245     0.00738
  largest force 43.6 meV/Å
point 3
DAV:  11    -0.122485555999E+04   -0.52944E-06   -0.37545E-06 25870   0.758E-03
   1 F= -.12248556E+04 E0= -.12248556E+04  d E =0.000000E+00
  in kB      37.53180    38.83859    -7.62446    -0.05835     0.00750    -0.00411
  largest force 9.2 meV/Å
```

The last point's cell, positions and forces are:

```
  volume of cell :      657.40
      direct lattice vectors                 reciprocal lattice vectors
     6.291336905 -0.000690609 -0.000006634     0.158948714  0.000018225 -0.015695828
    -0.000693282  6.558094801  0.000594055     0.000016722  0.152484734 -0.015703384
     1.573211148  1.640714305 15.933520369     0.000000066 -0.000005685  0.062761348

 POSITION                                       TOTAL-FORCE (eV/Angst)
 -----------------------------------------------------------------------------------
      6.27835      3.27630     14.18225        -0.000671     -0.000086     -0.000975
      3.14651      3.27757     14.18077         0.000590     -0.000094     -0.000395
      6.28850      6.55703     14.19260         0.000048      0.000058      0.000366
      3.13444      6.55494     14.19151        -0.000164      0.000167      0.000464
      1.60127      1.63880      8.63681        -0.001561      0.000547      0.000674
      6.28347      3.27369     10.34519        -0.001430     -0.000520     -0.001932
      1.59032      1.63847      2.14455         0.009185      0.000414      0.000638
      6.28455      3.28649      3.74462         0.000074     -0.001381     -0.001062
      1.62892      1.63669      5.24134         0.002119     -0.000392      0.000190
      4.67766      1.63954      8.63707         0.001844      0.000077      0.000504
      3.14015      3.29341     10.37840         0.000870      0.000169     -0.000339
      4.68907      1.63754      2.14290        -0.009023     -0.000110     -0.000274
      4.64876      1.63762      5.24068        -0.002354      0.000127      0.000234
      3.13982      3.27028      7.01069         0.000566      0.001370     -0.000009
      1.54231      4.91443      8.55619        -0.002730     -0.000680      0.000921
      6.28360      6.55984     10.33036        -0.000738      0.000959     -0.001994
      1.53797      4.91520      2.00496        -0.001809     -0.000273      0.001405
      6.28448      6.54557      3.74555        -0.000296      0.001523     -0.001025
      1.49097      4.91645      5.42861        -0.003564      0.000055     -0.000839
      4.73498      4.91583      8.55776         0.002431     -0.000194      0.001650
      3.13972      6.54078     10.36664        -0.000056     -0.000372     -0.000569
      4.74033      4.91628      2.00376         0.001827      0.000409      0.000547
      4.78774      4.91710      5.42805         0.003381      0.000082     -0.001563
      3.13866      6.56265      7.01028         0.000471     -0.001272     -0.000808
      1.56732      1.62993     11.80707         0.000836      0.000308      0.003256
      6.28345      3.19279      0.58635        -0.000298     -0.002026      0.001339
      6.28507      3.07195      7.00263         0.000028      0.001403     -0.001320
      4.71211      1.62756     11.81442        -0.000725      0.000149      0.003182
      3.13967      3.26750      0.60097         0.000117     -0.000885     -0.000788
      3.13930      3.51232      3.78536         0.000566      0.002966     -0.003643
      1.54549      4.92506     11.80277        -0.000044     -0.000023      0.001544
      6.28836      0.08140      0.58820        -0.000833      0.001808      0.001935
      6.28418      6.76001      7.00539         0.000036     -0.001780     -0.000903
      4.73212      4.92712     11.81270         0.000341     -0.000097      0.003831
      3.13758      6.56502      0.60189         0.000482      0.000356     -0.001121
      3.13888      6.31997      3.78393         0.000484     -0.002761     -0.003120
 -----------------------------------------------------------------------------------
    total drift:                               -0.002839      0.001933      0.002143
```

At a misfit of +2.0% the points were:

```
point 1
DAV:  46    -0.122485831014E+04    0.24798E-06   -0.17843E-06 26500   0.446E-03
   1 F= -.12248583E+04 E0= -.12248583E+04  d E =0.000000E+00
  in kB     -48.46550   -48.14093    -0.70526     0.40344    -0.00527     0.05291
  largest force 107.3 meV/Å
point 2
DAV:  18    -0.122486780165E+04    0.66948E-06   -0.34110E-06 28060   0.742E-03
   1 F= -.12248678E+04 E0= -.12248678E+04  d E =0.000000E+00
  in kB     -52.99584   -52.47701    -8.76093     0.11094     0.00558    -0.04169
  largest force 97.6 meV/Å
point 3
DAV:  15    -0.122487074753E+04    0.34952E-06   -0.82750E-06 38990   0.868E-03
   1 F= -.12248707E+04 E0= -.12248707E+04  d E =0.000000E+00
  in kB     -52.25649   -51.61038    -8.34010     0.43271    -0.00641     0.00354
  largest force 37.5 meV/Å
point 4
DAV:  14    -0.122487046610E+04    0.59073E-06   -0.36541E-06 29100   0.750E-03
   1 F= -.12248705E+04 E0= -.12248705E+04  d E =0.000000E+00
  in kB     -51.66532   -51.00892    -7.10088     0.03162    -0.00498     0.01495
  largest force 36.2 meV/Å
point 5
DAV:  13    -0.122487129007E+04   -0.35512E-06   -0.32100E-06 27980   0.841E-03
   1 F= -.12248713E+04 E0= -.12248713E+04  d E =0.000000E+00
  in kB     -51.88858   -51.27467    -7.29123     0.34281    -0.00524     0.00588
  largest force 12.7 meV/Å
point 6
DAV:  43    -0.122487129264E+04    0.12237E-05   -0.32526E-06 28090   0.665E-03
   1 F= -.12248713E+04 E0= -.12248713E+04  d E =0.000000E+00
  in kB     -52.04235   -51.42464    -7.47246     0.34522    -0.00466     0.00517
  largest force 12.0 meV/Å
point 7
DAV:  14    -0.122487060440E+04   -0.56544E-06   -0.13902E-06 24760   0.434E-03
   1 F= -.12248706E+04 E0= -.12248706E+04  d E =0.000000E+00
  in kB     -51.92482   -51.25134    -7.46933     0.03277    -0.00529    -0.00046
  largest force 30.1 meV/Å
point 8
DAV:  13    -0.122487130795E+04   -0.52199E-06   -0.31812E-06 28670   0.770E-03
   1 F= -.12248713E+04 E0= -.12248713E+04  d E =0.000000E+00
  in kB     -51.95844   -51.31055    -7.46400     0.29657    -0.00392     0.00123
  largest force 4.5 meV/Å
```

The last point's cell, positions and forces are:

```
  volume of cell :      685.90
      direct lattice vectors                 reciprocal lattice vectors
     6.548126103 -0.000718802 -0.000054200     0.152715313  0.000015623 -0.016294516
    -0.000721704  6.825772203 -0.000219429     0.000015947  0.146503049 -0.016286155
     1.637211158  1.705762754 15.345890417     0.000000540  0.000002095  0.065163735

 POSITION                                       TOTAL-FORCE (eV/Angst)
 -----------------------------------------------------------------------------------
      6.51943      3.40856     13.66936         0.000047      0.000249     -0.000786
      3.29157      3.41274     13.67659        -0.000079     -0.000532     -0.000897
      6.54036      6.82254     13.66489         0.000349     -0.000392     -0.000526
      3.26684      6.81697     13.66957        -0.000378      0.000534     -0.000632
      1.67826      1.70448      8.30991        -0.000584     -0.000124      0.000432
      6.54035      3.38868      9.92534         0.000239      0.000231     -0.000173
      1.66323      1.70602      2.05233        -0.004051     -0.001642      0.000846
      6.54092      3.41731      3.63137         0.001518      0.000860      0.002048
      1.71431      1.70329      5.06534        -0.001134     -0.000210      0.000399
      4.85712      1.70553      8.30928         0.000592      0.000489      0.000700
      3.26857      3.42698     10.01709        -0.000400      0.000349     -0.000168
      4.86914      1.70278      2.04950         0.003605      0.001451      0.000757
      4.82064      1.70332      5.06561         0.001389      0.000353      0.000321
      3.26807      3.40880      6.74413        -0.000230     -0.000156     -0.000057
      1.61569      5.11368      8.23839        -0.000015      0.000028      0.000203
      6.54465      6.84263      9.91292        -0.000127     -0.000272     -0.000183
      1.56930      5.11445      1.94005        -0.001348      0.001477      0.001221
      6.53946      6.81483      3.63058        -0.001332     -0.000932      0.002174
      1.53170      5.11676      5.20452        -0.000429      0.000475      0.000112
      4.91928      5.11647      8.23759         0.000146     -0.000143      0.000353
      3.26572      6.80590     10.00541         0.000125     -0.000149     -0.000156
      4.96339      5.11781      1.93689         0.001049     -0.001460      0.000864
      5.00208      5.11722      5.20408         0.000436     -0.000603      0.000006
      3.26665      6.82455      6.74290         0.000227      0.000124      0.000050
      1.62497      1.70080     11.31706        -0.000336      0.000157     -0.000608
      6.53472      3.28401      0.62761         0.000199      0.000307     -0.002314
      6.54204      3.20189      6.76036         0.000397      0.000814     -0.000364
      4.91137      1.68832     11.31213         0.000330     -0.000260     -0.001035
      3.26736      3.44798      0.67405        -0.000159      0.000285      0.001361
      3.26940      3.65697      3.62500        -0.000534     -0.000306     -0.000662
      1.57015      5.11856     11.28656         0.000102     -0.000210     -0.000365
      6.54751      0.12405      0.63025        -0.000444     -0.000258     -0.002439
      6.54121      7.03145      6.75958        -0.000013     -0.000700     -0.000314
      4.96546      5.13108     11.28236        -0.000057      0.000232     -0.000716
      3.26274      6.78527      0.67524         0.000311     -0.000258      0.001198
      3.26561      6.57559      3.62377         0.000589      0.000194     -0.000649
 -----------------------------------------------------------------------------------
    total drift:                               -0.005198      0.000375     -0.000995
```

The stress that the unstrained cell keeps does work on any strain, which would favour one sign. So the strain energy is the energy less V₀ σ₀:ε, where ε is the whole strain of the relaxed cell. Together, the points are:

| misfit (%) | energy (meV/atom) | strain energy (meV/atom) | from the elastic tensor (meV/atom) | mean tension in the plane (GPa) | strain along the normal (%) | space group |
| --- | --- | --- | --- | --- | --- | --- |
| -2.0 | 10.89 | 10.82 | 10.76 | -4.596 | 1.99 | P1 |
| 0.0 | 0.00 | 0.00 | 0.00 | 0.000 | 0.00 | P1 |
| 2.0 | 10.45 | 10.52 | 10.76 | 4.419 | -1.77 | P1 |

The elastic tensor gives this plane a biaxial modulus M of 231.2 GPa, an energy of M e² per volume, and a strain along the normal of -0.92 e. The strain energies depart from that as the response stops being linear.

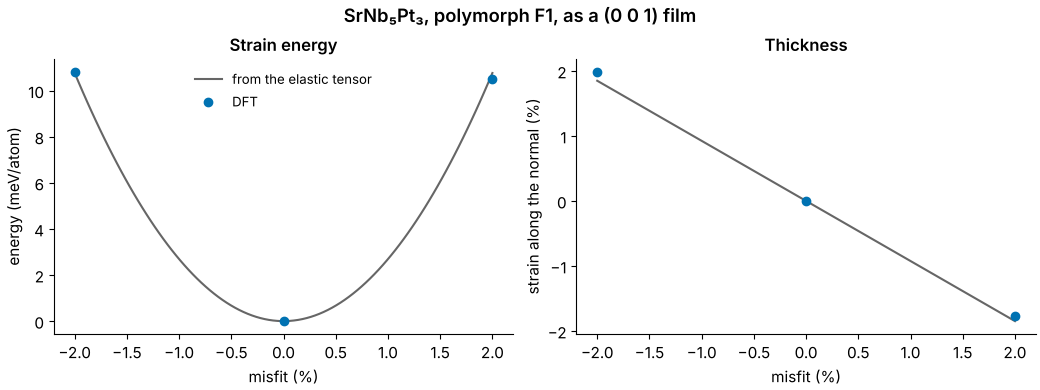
The strain energy of polymorph F1 when its (0 0 1) plane is stretched or squeezed equally in all directions (left), and its strain along the normal (right). The grey lines are what the elastic tensor predicts.

### How far to trust it

The error bars are those of the fits, and leave out the functional's error and the effect of temperature. These runs follow this polymorph alone, in its own cell and symmetry, so they would miss most transitions.
